# The Hubbard U and Hund's J: Ce2Zn3Te4F6, polymorph S1

The nominal charges in Ce2Zn3Te4F6 are Ce +4, Zn +2, Te -2 and F -1.

Semilocal functionals spread the electrons of a partly filled d or f shell too far, because each electron partly repels itself. DFT+U adds a penalty on fractional occupations of that shell, and its strength U has to come from somewhere. Here it is calculated in two ways, in VASP 6.6.1 with r²SCAN.

The structure is polymorph S1. These are its lattice vectors in Å, and its atoms with their fractional coordinates:

```
   0.0000   -7.2894    0.0000
 -13.0802    0.0000    0.0080
   5.8692    0.0000  -13.6488
1 F 0.5911 0.9543 0.1786
2 F 0.3915 0.0916 0.7179
3 F 0.0991 0.0806 0.0836
4 F 0.0939 0.0533 0.5908
5 F 0.7259 0.0494 0.5910
6 F 0.7272 0.0395 0.8200
7 F 0.5939 0.9467 0.4092
8 F 0.0911 0.0457 0.8214
9 F 0.2193 0.9210 0.9158
10 F 0.9288 0.8452 0.7690
11 F 0.7199 0.1032 0.3536
12 F 0.5991 0.9194 0.9164
13 F 0.2199 0.8968 0.6464
14 F 0.7193 0.0790 0.0842
15 F 0.9308 0.8560 0.4949
16 F 0.4134 0.1097 0.9662
17 F 0.4288 0.1548 0.2310
18 F 0.0977 0.0999 0.3511
19 F 0.9134 0.8903 0.0338
20 F 0.2272 0.9605 0.1800
21 F 0.2259 0.9506 0.4090
22 F 0.8915 0.9084 0.2821
23 F 0.5977 0.9001 0.6489
24 F 0.4308 0.1440 0.5051
25 Zn 0.0344 0.6810 0.7191
26 Zn 0.0440 0.6950 0.4378
27 Zn 0.5304 0.6014 0.8088
28 Zn 0.5026 0.5996 0.5270
29 Zn 0.8954 0.3891 0.7742
30 Zn 0.5440 0.3050 0.5622
31 Zn 0.0304 0.3986 0.1912
32 Zn 0.0975 0.5731 0.9818
33 Zn 0.3954 0.6109 0.2258
34 Zn 0.5975 0.4269 0.0182
35 Zn 0.0026 0.4004 0.4730
36 Zn 0.5344 0.3190 0.2809
37 Te 0.6046 0.3089 0.8292
38 Te 0.3745 0.3917 0.4538
39 Te 0.1247 0.3538 0.9015
40 Te 0.3858 0.3894 0.1571
41 Te 0.8791 0.5986 0.2679
42 Te 0.3802 0.7067 0.9819
43 Te 0.3865 0.7027 0.7077
44 Te 0.8745 0.6083 0.5462
45 Te 0.8865 0.2973 0.2923
46 Te 0.8802 0.2933 0.0181
47 Te 0.8952 0.2931 0.5802
48 Te 0.3791 0.4014 0.7321
49 Te 0.8858 0.6106 0.8429
50 Te 0.3952 0.7069 0.4198
51 Te 0.6247 0.6462 0.0985
52 Te 0.1046 0.6911 0.1708
53 Ce 0.9121 0.9585 0.6727
54 Ce 0.4089 0.9797 0.8047
55 Ce 0.4094 0.0079 0.0625
56 Ce 0.9093 0.0171 0.4441
57 Ce 0.9089 0.0203 0.1953
58 Ce 0.4121 0.0415 0.3273
59 Ce 0.4093 0.9829 0.5559
60 Ce 0.9094 0.9921 0.9375
```

## The U that matches a hybrid functional

A hybrid functional removes part of the same self-interaction error as a U does, with no parameter for each element. So one way to fix U is to ask at which value r²SCAN+U leaves the same moment on the open shell as HSE06 does. That moment measures how far the shell's electrons are shared with its neighbours. All these runs have the cell of 60 atoms, a 2×1×1 k-mesh and a cutoff of 500 eV, so that they can be compared directly. The U has Dudarev's form, in which it stands for U − J. The runs at U = 0 eV start from free atoms, like that at 4, as not every step away from it settled. Any other run, and HSE06, goes on from its orbitals. The inputs shown are excerpts, and the cycles shown are the last start's last. HSE06 has PRECFOCK = Fast. In the tables of moments, ion 53 is Ce, ion 54 is Ce, ion 55 is Ce, ion 56 is Ce, ion 57 is Ce, ion 58 is Ce, ion 59 is Ce, ion 60 is Ce.

### r²SCAN+U at U = 0 eV

```
DAV:   4    -0.982614428728E+03   -0.10895E-05   -0.11960E-05  1965   0.185E-02    0.220E-02
DAV:   5    -0.982614430174E+03   -0.14457E-05   -0.69297E-06  1860   0.237E-02
   1 F= -.98261443E+03 E0= -.98261443E+03  d E =-.861552E-29  mag=     8.0000

 magnetization (x)
# of ion       s       p       d       f       tot
   53        0.017  -0.098   0.004   0.978   0.901
   54        0.017  -0.098   0.005   0.973   0.898
   55        0.017  -0.097   0.005   0.973   0.897
   56        0.017  -0.097   0.005   0.973   0.898
   57        0.017  -0.098   0.005   0.973   0.898
   58        0.017  -0.098   0.004   0.978   0.901
   59        0.017  -0.097   0.005   0.973   0.898
   60        0.017  -0.097   0.005   0.973   0.897
```

| Spin | Highest filled level (eV) | Lowest empty level (eV) |
| --- | --- | --- |
| 1 | 4.7947 | 5.6226 |
| 2 | 4.3454 | 5.9564 |

The gap is 5.6226 − (4.7947) = 0.8279 eV.

### r²SCAN+U at U = 2 eV

```
DAV:  42    -0.980132509995E+03    0.20102E-02   -0.71348E-04  2670   0.182E-01    0.949E-01
DAV:  43    -0.980132497396E+03    0.12599E-04   -0.44241E-04  3555   0.537E-02
   1 F= -.98013250E+03 E0= -.98013250E+03  d E =-.155247E-15  mag=     8.0000

 magnetization (x)
# of ion       s       p       d       f       tot
   53        0.010  -0.094   0.005   0.977   0.898
   54        0.017  -0.097   0.006   0.976   0.902
   55        0.010  -0.093   0.005   0.975   0.897
   56        0.010  -0.093   0.005   0.975   0.898
   57        0.017  -0.097   0.006   0.976   0.902
   58        0.010  -0.094   0.005   0.977   0.898
   59        0.010  -0.093   0.005   0.975   0.898
   60        0.010  -0.093   0.005   0.975   0.897
```

| Spin | Highest filled level (eV) | Lowest empty level (eV) |
| --- | --- | --- |
| 1 | 4.3510 | 5.9533 |
| 2 | 4.3502 | 5.9599 |

The gap is 5.9533 − (4.3510) = 1.6023 eV.

### r²SCAN+U at U = 4 eV

```
ENCUT = 500
LASPH = True
LMAXMIX = 6
EDIFF = 5.9999999999999995e-05
ISMEAR = 0
SIGMA = 0.03
ISPIN = 2
LDAU = True
LDAUTYPE = 2
LDAUL = -1 -1 -1 3
LDAUU = 0 0 0 4
LDAUJ = 0 0 0 0
METAGGA = R2SCAN
ISTART = 0
ICHARG = 2
```

```
DAV:  36    -0.978578097589E+03    0.77155E-03   -0.31413E-04  2910   0.773E-02    0.323E+00
DAV:  37    -0.978578070273E+03    0.27316E-04   -0.21295E-04  2370   0.503E-02
   1 F= -.97857807E+03 E0= -.97857807E+03  d E =-.127835E-21  mag=     7.9999

 magnetization (x)
# of ion       s       p       d       f       tot
   53        0.010  -0.094   0.005   0.979   0.900
   54        0.011  -0.093   0.006   0.980   0.903
   55        0.010  -0.093   0.005   0.980   0.901
   56        0.011  -0.091   0.006   0.979   0.904
   57        0.011  -0.093   0.006   0.980   0.903
   58        0.010  -0.094   0.005   0.979   0.900
   59        0.011  -0.091   0.006   0.979   0.904
   60        0.010  -0.093   0.005   0.980   0.901
```

| Spin | Highest filled level (eV) | Lowest empty level (eV) |
| --- | --- | --- |
| 1 | 4.3552 | 5.9644 |
| 2 | 4.3553 | 5.9665 |

The gap is 5.9644 − (4.3553) = 1.6091 eV.

### r²SCAN+U at U = 6 eV

```
DAV:  13    -0.977725550666E+03    0.24102E-03   -0.70205E-04  3165   0.572E-02    0.145E+00
DAV:  14    -0.977725535903E+03    0.14763E-04   -0.36409E-05  2415   0.238E-02
   1 F= -.97772554E+03 E0= -.97772554E+03  d E =-.248114E-17  mag=     8.0000

 magnetization (x)
# of ion       s       p       d       f       tot
   53        0.010  -0.093   0.005   0.983   0.904
   54        0.012  -0.093   0.006   0.983   0.907
   55        0.010  -0.092   0.005   0.983   0.905
   56        0.010  -0.092   0.006   0.982   0.906
   57        0.012  -0.093   0.006   0.983   0.907
   58        0.010  -0.093   0.005   0.983   0.904
   59        0.010  -0.092   0.006   0.982   0.906
   60        0.010  -0.092   0.005   0.983   0.905
```

| Spin | Highest filled level (eV) | Lowest empty level (eV) |
| --- | --- | --- |
| 1 | 4.3583 | 5.9684 |
| 2 | 4.3580 | 5.9699 |

The gap is 5.9684 − (4.3583) = 1.6101 eV.

### HSE06

```
ENCUT = 500
LASPH = True
LMAXMIX = 6
EDIFF = 0.00023999999999999998
ISMEAR = 0
SIGMA = 0.03
ISPIN = 2
GGA = PE
LHFCALC = True
HFSCREEN = 0.20787
PRECFOCK = Fast
ISTART = 1
ICHARG = 0
```

```
DAV:  44    -0.364946720849E+03   -0.31037E-03   -0.48873E-04  2364   0.991E-02    0.274E-01
DAV:  45    -0.364946947929E+03   -0.22708E-03   -0.51989E-04  2460   0.947E-02
   1 F= -.36494695E+03 E0= -.36494695E+03  d E =-.369700E-16  mag=     8.0000

 magnetization (x)
# of ion       s       p       d       f       tot
   53        0.001  -0.045   0.004   0.975   0.936
   54        0.001  -0.045   0.006   0.973   0.935
   55        0.001  -0.045   0.005   0.975   0.936
   56        0.001  -0.045   0.006   0.972   0.935
   57        0.001  -0.045   0.006   0.973   0.935
   58        0.001  -0.045   0.004   0.975   0.936
   59        0.001  -0.045   0.006   0.972   0.935
   60        0.001  -0.045   0.005   0.975   0.936
```

| Spin | Highest filled level (eV) | Lowest empty level (eV) |
| --- | --- | --- |
| 1 | 4.0870 | 6.1569 |
| 2 | 4.0865 | 6.1587 |

The gap is 6.1569 − (4.0870) = 2.0699 eV.

The electrons didn't settle at U = 8 eV.

### Matching

HSE06's gap is 2.0699 eV, and the scan's gaps run from 0.8279 to 1.6101 eV. No two neighbouring runs with a gap and HSE06's spin state lie on either side of it, so the gap fixes no U.

The gap reaches half of HSE06's at U = 0 + 2 × (1.0350 − 0.8279) / (1.6023 − 0.8279) = 0.53 eV. No shell that gets a U is given a lower one, so that the crystal stays clearly an insulator, as it is in HSE06.

Ce's mean moment changes by under 0.02 μB over the scan, so it can't fix a U.

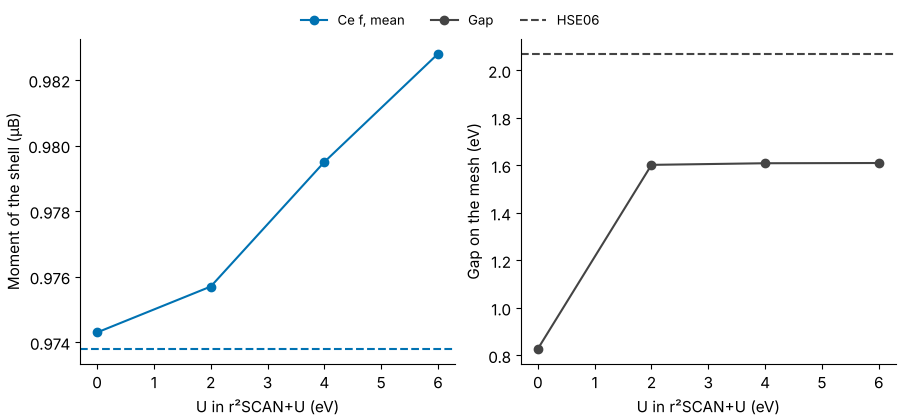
The open shell's moment (left) and the gap (right) in r²SCAN+U against U. The dashed lines are HSE06's values on the same cell and k-mesh.

## Linear response

The exact energy is straight between whole numbers of electrons, and a semilocal functional's is curved. DFT+U assumes that the same should hold for one shell. Linear response measures that curvature. The levels of one atom's shell are lowered by a small amount α, and the shell's electrons N are counted. With the density held the answer is χ₀ = dN/dα, which comes from the orbitals mixing anew, and in a metal also from their refilling. Once the density is self-consistent it is χ, which the electrons' repulsion has made smaller. Then U = 1/χ − 1/χ₀. In VASP the shift is LDAUTYPE = 3, whose LDAUU and LDAUJ lower the two spins' levels. It can't be joined with a U, so the state that answers is plain r²SCAN's. A meta-GGA's potential depends on the kinetic-energy density too, so that is held along with the density. The occupation matrices are held with them, which is why the bare count is read from the table of charges. Only the shifted atom's own answer is inverted, and not the matrix over all sites.

### Ce (atom 53), in a cell of 60 atoms

The cell is the primitive one, which puts the shifted atom's nearest image 7.29 Å away, and the k-mesh is 2×2×1. The shifted atom is made a species of its own, so these outputs number the ions anew, with it as ion 1. Of the other Ce, ion 54 lies 4.08 Å from it, ion 55 lies 6.64 Å from it, ion 56 lies 3.77 Å from it, ion 57 lies 7.45 Å from it, ion 58 lies 6.72 Å from it, ion 59 lies 4.08 Å from it, ion 60 lies 3.78 Å from it.

The main lines of the ground state's input and its cycles, both from its last start if it needed several, the shell's occupation matrix for each spin, and the charges and moments:

```
ENCUT = 500
LASPH = True
LMAXMIX = 6
EDIFF = 1.8e-05
ISMEAR = 0
SIGMA = 0.03
ISPIN = 2
METAGGA = R2SCAN
LDAU = True
LDAUTYPE = 3
LDAUL = 3 -1 -1 -1 3
LDAUU = 0 0 0 0 0
LDAUJ = 0 0 0 0 0
ISTART = 1
ICHARG = 0
```

```
       N       E                     dE             d eps       ncg     rms          rms(c)
DAV:   1    -0.982565947811E+03   -0.98257E+03   -0.91303E-06  4290   0.149E-02    0.338E-03
DAV:   2    -0.982565947923E+03   -0.11185E-06   -0.11794E-06  4560   0.667E-03    0.311E-03
DAV:   3    -0.982565948046E+03   -0.12273E-06   -0.65039E-07  3930   0.819E-03    0.280E-03
DAV:   4    -0.982565948373E+03   -0.32723E-06   -0.69721E-07  3750   0.129E-02    0.251E-03
DAV:   5    -0.982565948520E+03   -0.14700E-06   -0.46744E-07  3585   0.355E-03
   1 F= -.98256595E+03 E0= -.98256595E+03  d E =-.523330E-33  mag=     8.0000
```

```
spin component  1
  0.0128 -0.0051  0.0034  0.0043  0.0079  0.0083 -0.0079
 -0.0051  0.0118 -0.0000 -0.0035 -0.0073 -0.0068  0.0060
  0.0034 -0.0000  0.0175 -0.0032 -0.0045 -0.0044  0.0037
  0.0043 -0.0035 -0.0032  0.1179  0.1801  0.1759 -0.1576
  0.0079 -0.0073 -0.0045  0.1801  0.3205  0.3053 -0.2766
  0.0083 -0.0068 -0.0044  0.1759  0.3053  0.3167 -0.2759
 -0.0079  0.0060  0.0037 -0.1576 -0.2766 -0.2759  0.2630
spin component  2
  0.0125 -0.0051  0.0036 -0.0004 -0.0001  0.0000 -0.0002
 -0.0051  0.0105  0.0004  0.0005  0.0002 -0.0002  0.0001
  0.0036  0.0004  0.0168 -0.0006 -0.0002  0.0002 -0.0003
 -0.0004  0.0005 -0.0006  0.0142  0.0024 -0.0021  0.0018
 -0.0001  0.0002 -0.0002  0.0024  0.0065 -0.0017  0.0018
  0.0000 -0.0002  0.0002 -0.0021 -0.0017  0.0112 -0.0002
 -0.0002  0.0001 -0.0003  0.0018  0.0018 -0.0002  0.0103
```

```
 total charge
# of ion       s       p       d       f       tot
    1        2.056   5.830   0.369   1.136   9.391
   54        2.057   5.820   0.387   1.131   9.394
   55        2.055   5.821   0.375   1.130   9.382
   56        2.057   5.823   0.386   1.131   9.397
   57        2.057   5.820   0.387   1.131   9.395
   58        2.055   5.827   0.369   1.136   9.388
   59        2.057   5.824   0.386   1.132   9.398
   60        2.055   5.821   0.375   1.130   9.381

 magnetization (x)
# of ion       s       p       d       f       tot
    1        0.016  -0.097   0.005   0.977   0.901
   54        0.017  -0.098   0.005   0.974   0.898
   55        0.017  -0.097   0.005   0.973   0.898
   56        0.017  -0.097   0.005   0.972   0.897
   57        0.017  -0.098   0.005   0.974   0.898
   58        0.017  -0.098   0.004   0.978   0.901
   59        0.017  -0.097   0.005   0.973   0.898
   60        0.017  -0.097   0.005   0.972   0.897
```

The two traces add to 1.0602 + 0.0820 = 1.1422 f electrons. The table of charges is a slightly different projection, and has 1.136. A run with the density held has this input, and a self-consistent one ICHARG = 1 in place of 11:

```
ENCUT = 500
LASPH = True
LMAXMIX = 6
EDIFF = 1.8e-05
ISMEAR = 0
SIGMA = 0.03
ISPIN = 2
METAGGA = R2SCAN
LDAU = True
LDAUTYPE = 3
LDAUL = 3 -1 -1 -1 3
LDAUU = 0.2 0.0 0.0 0.0 0.0
LDAUJ = 0.2 0.0 0.0 0.0 0.0
ISTART = 1
ICHARG = 11
```

With the density held, and LDAUU = 0 and LDAUJ = 0, which should give back the ground state:

```
DAV:   5    -0.982565948541E+03   -0.10310E-07   -0.10723E-07  3480   0.145E-03
DAV:   6    -0.982565948550E+03   -0.81127E-08   -0.89049E-08  3480   0.131E-03
   1 F= -.98256595E+03 E0= -.98256595E+03  d E =-.241354E-32  mag=     8.0000

 total charge
# of ion       s       p       d       f       tot
    1        2.056   5.830   0.369   1.136   9.391
   54        2.057   5.820   0.387   1.131   9.394
   55        2.055   5.821   0.375   1.130   9.382
   56        2.057   5.823   0.386   1.131   9.397
   57        2.057   5.820   0.387   1.131   9.395
   58        2.055   5.827   0.369   1.136   9.388
   59        2.057   5.824   0.386   1.132   9.398
   60        2.055   5.821   0.375   1.130   9.381

 magnetization (x)
# of ion       s       p       d       f       tot
    1        0.016  -0.097   0.005   0.977   0.901
   54        0.017  -0.098   0.005   0.974   0.898
   55        0.017  -0.097   0.005   0.973   0.898
   56        0.017  -0.097   0.005   0.972   0.897
   57        0.017  -0.098   0.005   0.974   0.898
   58        0.017  -0.098   0.004   0.978   0.901
   59        0.017  -0.097   0.005   0.973   0.898
   60        0.017  -0.097   0.005   0.972   0.897
```

With the density held, and LDAUU = 0.2 and LDAUJ = 0.2:

```
DAV:   5    -0.982795457925E+03   -0.51165E-07   -0.50833E-07  3480   0.330E-03
DAV:   6    -0.982795457958E+03   -0.33331E-07   -0.33588E-07  3480   0.257E-03
   1 F= -.98279546E+03 E0= -.98279546E+03  d E =-.234362E-32  mag=     8.0000

 total charge
# of ion       s       p       d       f       tot
    1        2.056   5.829   0.369   1.147   9.402
   54        2.057   5.820   0.387   1.130   9.394
   55        2.055   5.821   0.375   1.130   9.382
   56        2.057   5.823   0.386   1.130   9.396
   57        2.057   5.820   0.387   1.131   9.395
   58        2.055   5.827   0.369   1.136   9.388
   59        2.057   5.824   0.386   1.131   9.398
   60        2.055   5.821   0.375   1.129   9.380

 magnetization (x)
# of ion       s       p       d       f       tot
    1        0.016  -0.097   0.005   0.981   0.905
   54        0.017  -0.098   0.005   0.973   0.898
   55        0.017  -0.097   0.005   0.973   0.898
   56        0.017  -0.097   0.005   0.971   0.896
   57        0.017  -0.098   0.005   0.974   0.898
   58        0.017  -0.098   0.004   0.978   0.901
   59        0.017  -0.097   0.005   0.973   0.898
   60        0.017  -0.097   0.005   0.972   0.896
```

With the density held, and LDAUU = -0.2 and LDAUJ = -0.2:

```
DAV:   5    -0.982338434778E+03   -0.56760E-07   -0.56673E-07  3525   0.347E-03
DAV:   6    -0.982338434816E+03   -0.37835E-07   -0.37737E-07  3480   0.270E-03
   1 F= -.98233843E+03 E0= -.98233843E+03  d E =-.114365E-31  mag=     8.0000

 total charge
# of ion       s       p       d       f       tot
    1        2.056   5.830   0.370   1.127   9.382
   54        2.057   5.820   0.387   1.131   9.395
   55        2.055   5.821   0.375   1.130   9.382
   56        2.057   5.823   0.386   1.132   9.398
   57        2.057   5.820   0.387   1.131   9.395
   58        2.055   5.827   0.369   1.136   9.388
   59        2.057   5.824   0.386   1.132   9.398
   60        2.055   5.821   0.375   1.130   9.381

 magnetization (x)
# of ion       s       p       d       f       tot
    1        0.016  -0.097   0.006   0.974   0.899
   54        0.017  -0.098   0.005   0.974   0.898
   55        0.017  -0.097   0.005   0.973   0.898
   56        0.017  -0.097   0.005   0.973   0.898
   57        0.017  -0.098   0.005   0.974   0.898
   58        0.017  -0.098   0.004   0.978   0.901
   59        0.017  -0.097   0.005   0.973   0.898
   60        0.017  -0.097   0.005   0.973   0.897
```

Self-consistent, with LDAUU = 0.2 and LDAUJ = 0.2:

```
DAV:   9    -0.982795207003E+03   -0.28438E-05   -0.61478E-06  3990   0.119E-02    0.628E-02
DAV:  10    -0.982795207055E+03   -0.52394E-07   -0.36761E-06  3900   0.196E-02
   1 F= -.98279521E+03 E0= -.98279521E+03  d E =-.107513E-32  mag=     8.0000

spin component  1
  0.0134 -0.0052  0.0035  0.0043  0.0079  0.0084 -0.0080
 -0.0052  0.0124 -0.0001 -0.0035 -0.0075 -0.0068  0.0059
  0.0035 -0.0001  0.0181 -0.0032 -0.0044 -0.0043  0.0037
  0.0043 -0.0035 -0.0032  0.1185  0.1799  0.1758 -0.1572
  0.0079 -0.0075 -0.0044  0.1799  0.3221  0.3053 -0.2768
  0.0084 -0.0068 -0.0043  0.1758  0.3053  0.3172 -0.2759
 -0.0080  0.0059  0.0037 -0.1572 -0.2768 -0.2759  0.2639
spin component  2
  0.0129 -0.0053  0.0037 -0.0004 -0.0001  0.0000 -0.0002
 -0.0053  0.0109  0.0004  0.0005  0.0002 -0.0002  0.0001
  0.0037  0.0004  0.0174 -0.0006 -0.0002  0.0002 -0.0003
 -0.0004  0.0005 -0.0006  0.0147  0.0025 -0.0022  0.0018
 -0.0001  0.0002 -0.0002  0.0025  0.0067 -0.0018  0.0019
  0.0000 -0.0002  0.0002 -0.0022 -0.0018  0.0116 -0.0002
 -0.0002  0.0001 -0.0003  0.0018  0.0019 -0.0002  0.0107
```

The traces are 1.0656 + 0.0849 = 1.1505.

Self-consistent, with LDAUU = -0.2 and LDAUJ = -0.2:

```
DAV:   9    -0.982338277104E+03    0.89342E-05   -0.50714E-06  4230   0.250E-02    0.132E-01
DAV:  10    -0.982338276696E+03    0.40809E-06   -0.32874E-06  4395   0.715E-03
   1 F= -.98233828E+03 E0= -.98233828E+03  d E =-.502290E-31  mag=     8.0000

spin component  1
  0.0124 -0.0051  0.0034  0.0044  0.0080  0.0083 -0.0078
 -0.0051  0.0113  0.0000 -0.0035 -0.0071 -0.0069  0.0061
  0.0034  0.0000  0.0170 -0.0032 -0.0045 -0.0043  0.0036
  0.0044 -0.0035 -0.0032  0.1175  0.1802  0.1759 -0.1578
  0.0080 -0.0071 -0.0045  0.1802  0.3194  0.3052 -0.2765
  0.0083 -0.0069 -0.0043  0.1759  0.3052  0.3162 -0.2758
 -0.0078  0.0061  0.0036 -0.1578 -0.2765 -0.2758  0.2624
spin component  2
  0.0122 -0.0050  0.0035 -0.0004 -0.0001  0.0000 -0.0002
 -0.0050  0.0103  0.0004  0.0005  0.0001 -0.0002  0.0001
  0.0035  0.0004  0.0164 -0.0006 -0.0002  0.0002 -0.0003
 -0.0004  0.0005 -0.0006  0.0139  0.0023 -0.0020  0.0018
 -0.0001  0.0001 -0.0002  0.0023  0.0066 -0.0017  0.0017
  0.0000 -0.0002  0.0002 -0.0020 -0.0017  0.0110 -0.0003
 -0.0002  0.0001 -0.0003  0.0018  0.0017 -0.0003  0.0102
```

The traces are 1.0562 + 0.0806 = 1.1368.

With the density held, and LDAUU = 0.1 and LDAUJ = 0.1:

```
DAV:   5    -0.982680431482E+03   -0.41720E-07   -0.41577E-07  3480   0.326E-03
DAV:   6    -0.982680431509E+03   -0.26514E-07   -0.26747E-07  3480   0.227E-03
   1 F= -.98268043E+03 E0= -.98268043E+03  d E =-.237001E-32  mag=     8.0000

 total charge
# of ion       s       p       d       f       tot
    1        2.056   5.829   0.369   1.141   9.396
   54        2.057   5.820   0.387   1.131   9.394
   55        2.055   5.821   0.375   1.130   9.382
   56        2.057   5.823   0.386   1.131   9.397
   57        2.057   5.820   0.387   1.131   9.395
   58        2.055   5.827   0.369   1.136   9.388
   59        2.057   5.824   0.386   1.132   9.398
   60        2.055   5.821   0.375   1.129   9.380

 magnetization (x)
# of ion       s       p       d       f       tot
    1        0.016  -0.097   0.005   0.979   0.903
   54        0.017  -0.098   0.005   0.973   0.898
   55        0.017  -0.097   0.005   0.973   0.898
   56        0.017  -0.097   0.005   0.972   0.897
   57        0.017  -0.098   0.005   0.974   0.898
   58        0.017  -0.098   0.004   0.978   0.901
   59        0.017  -0.097   0.005   0.973   0.898
   60        0.017  -0.097   0.005   0.972   0.897
```

With the density held, and LDAUU = -0.1 and LDAUJ = -0.1:

```
DAV:   5    -0.982451961040E+03   -0.40876E-07   -0.41089E-07  3480   0.321E-03
DAV:   6    -0.982451961067E+03   -0.26921E-07   -0.26642E-07  3480   0.225E-03
   1 F= -.98245196E+03 E0= -.98245196E+03  d E =-.256090E-32  mag=     8.0000

 total charge
# of ion       s       p       d       f       tot
    1        2.056   5.830   0.370   1.131   9.386
   54        2.057   5.820   0.387   1.131   9.395
   55        2.055   5.821   0.375   1.130   9.382
   56        2.057   5.823   0.386   1.132   9.398
   57        2.057   5.820   0.387   1.131   9.395
   58        2.055   5.827   0.369   1.136   9.388
   59        2.057   5.824   0.386   1.132   9.398
   60        2.055   5.821   0.375   1.130   9.381

 magnetization (x)
# of ion       s       p       d       f       tot
    1        0.016  -0.097   0.005   0.976   0.900
   54        0.017  -0.098   0.005   0.974   0.898
   55        0.017  -0.097   0.005   0.973   0.898
   56        0.017  -0.097   0.005   0.973   0.898
   57        0.017  -0.098   0.005   0.974   0.898
   58        0.017  -0.098   0.004   0.978   0.901
   59        0.017  -0.097   0.005   0.973   0.898
   60        0.017  -0.097   0.005   0.973   0.897
```

Self-consistent, with LDAUU = 0.1 and LDAUJ = 0.1:

```
DAV:   9    -0.982680369733E+03   -0.59666E-06   -0.24896E-06  3480   0.199E-02    0.475E-02
DAV:  10    -0.982680371679E+03   -0.19455E-05   -0.22562E-06  3480   0.135E-02
   1 F= -.98268037E+03 E0= -.98268037E+03  d E =-.188156E-32  mag=     8.0000

spin component  1
  0.0131 -0.0051  0.0035  0.0043  0.0079  0.0084 -0.0080
 -0.0051  0.0121 -0.0001 -0.0035 -0.0074 -0.0068  0.0060
  0.0035 -0.0001  0.0178 -0.0032 -0.0044 -0.0043  0.0037
  0.0043 -0.0035 -0.0032  0.1182  0.1800  0.1759 -0.1575
  0.0079 -0.0074 -0.0044  0.1800  0.3212  0.3052 -0.2766
  0.0084 -0.0068 -0.0043  0.1759  0.3052  0.3169 -0.2759
 -0.0080  0.0060  0.0037 -0.1575 -0.2766 -0.2759  0.2634
spin component  2
  0.0127 -0.0052  0.0036 -0.0004 -0.0001  0.0000 -0.0002
 -0.0052  0.0107  0.0004  0.0005  0.0002 -0.0002  0.0001
  0.0036  0.0004  0.0171 -0.0006 -0.0002  0.0002 -0.0003
 -0.0004  0.0005 -0.0006  0.0144  0.0024 -0.0021  0.0018
 -0.0001  0.0002 -0.0002  0.0024  0.0066 -0.0018  0.0019
  0.0000 -0.0002  0.0002 -0.0021 -0.0018  0.0114 -0.0002
 -0.0002  0.0001 -0.0003  0.0018  0.0019 -0.0002  0.0104
```

The traces are 1.0627 + 0.0833 = 1.1460.

Self-consistent, with LDAUU = -0.1 and LDAUJ = -0.1:

```
DAV:   9    -0.982451931388E+03   -0.81937E-06   -0.32653E-05  4665   0.121E-01    0.847E-02
DAV:  10    -0.982451933649E+03   -0.22606E-05   -0.67252E-06  3975   0.239E-02
   1 F= -.98245193E+03 E0= -.98245193E+03  d E =-.177027E-31  mag=     8.0000

spin component  1
  0.0126 -0.0051  0.0034  0.0044  0.0080  0.0083 -0.0078
 -0.0051  0.0115 -0.0000 -0.0035 -0.0072 -0.0069  0.0061
  0.0034 -0.0000  0.0172 -0.0032 -0.0045 -0.0043  0.0036
  0.0044 -0.0035 -0.0032  0.1176  0.1802  0.1759 -0.1578
  0.0080 -0.0072 -0.0045  0.1802  0.3198  0.3053 -0.2765
  0.0083 -0.0069 -0.0043  0.1759  0.3053  0.3164 -0.2758
 -0.0078  0.0061  0.0036 -0.1578 -0.2765 -0.2758  0.2626
spin component  2
  0.0123 -0.0050  0.0035 -0.0004 -0.0001  0.0000 -0.0002
 -0.0050  0.0104  0.0004  0.0005  0.0002 -0.0002  0.0001
  0.0035  0.0004  0.0166 -0.0006 -0.0002  0.0002 -0.0003
 -0.0004  0.0005 -0.0006  0.0140  0.0023 -0.0020  0.0018
 -0.0001  0.0002 -0.0002  0.0023  0.0066 -0.0017  0.0018
  0.0000 -0.0002  0.0002 -0.0020 -0.0017  0.0111 -0.0002
 -0.0002  0.0001 -0.0003  0.0018  0.0018 -0.0002  0.0102
```

The traces are 1.0577 + 0.0812 = 1.1389.

With the density held, and LDAUU = 0.2 and LDAUJ = -0.2:

```
DAV:   5    -0.982762610656E+03   -0.53456E-07   -0.53198E-07  3525   0.336E-03
DAV:   6    -0.982762610692E+03   -0.35237E-07   -0.35311E-07  3480   0.262E-03
   1 F= -.98276261E+03 E0= -.98276261E+03  d E =-.205811E-32  mag=     8.0000

 total charge
# of ion       s       p       d       f       tot
    1        2.056   5.830   0.369   1.140   9.395
   54        2.057   5.820   0.387   1.130   9.394
   55        2.055   5.821   0.375   1.130   9.382
   56        2.057   5.823   0.386   1.130   9.396
   57        2.057   5.820   0.387   1.131   9.395
   58        2.055   5.827   0.369   1.136   9.388
   59        2.057   5.824   0.386   1.131   9.398
   60        2.055   5.821   0.375   1.129   9.380

 magnetization (x)
# of ion       s       p       d       f       tot
    1        0.016  -0.097   0.005   0.987   0.912
   54        0.017  -0.098   0.005   0.973   0.898
   55        0.017  -0.097   0.005   0.973   0.898
   56        0.017  -0.097   0.005   0.971   0.896
   57        0.017  -0.098   0.005   0.974   0.898
   58        0.017  -0.098   0.004   0.978   0.901
   59        0.017  -0.097   0.005   0.973   0.897
   60        0.017  -0.097   0.005   0.972   0.896
```

With the density held, and LDAUU = -0.2 and LDAUJ = 0.2:

```
DAV:   5    -0.982371282046E+03   -0.54242E-07   -0.54310E-07  3480   0.341E-03
DAV:   6    -0.982371282082E+03   -0.36489E-07   -0.36017E-07  3480   0.265E-03
   1 F= -.98237128E+03 E0= -.98237128E+03  d E =-.129957E-31  mag=     8.0000

 total charge
# of ion       s       p       d       f       tot
    1        2.056   5.829   0.369   1.134   9.389
   54        2.057   5.820   0.387   1.131   9.395
   55        2.055   5.821   0.375   1.130   9.382
   56        2.057   5.823   0.386   1.132   9.398
   57        2.057   5.820   0.387   1.131   9.395
   58        2.055   5.827   0.369   1.136   9.388
   59        2.057   5.824   0.386   1.132   9.398
   60        2.055   5.821   0.375   1.130   9.381

 magnetization (x)
# of ion       s       p       d       f       tot
    1        0.016  -0.097   0.006   0.968   0.892
   54        0.017  -0.098   0.005   0.974   0.898
   55        0.017  -0.097   0.005   0.973   0.898
   56        0.017  -0.097   0.005   0.973   0.898
   57        0.017  -0.098   0.005   0.974   0.898
   58        0.017  -0.098   0.004   0.978   0.901
   59        0.017  -0.097   0.005   0.973   0.898
   60        0.017  -0.097   0.005   0.973   0.897
```

Self-consistent, with LDAUU = 0.2 and LDAUJ = -0.2:

```
DAV:   9    -0.982762610431E+03   -0.12419E-04   -0.26356E-05  4170   0.109E-01    0.664E-02
DAV:  10    -0.982762611798E+03   -0.13673E-05   -0.96326E-06  3480   0.141E-02
   1 F= -.98276261E+03 E0= -.98276261E+03  d E =-.105340E-32  mag=     8.0000

spin component  1
  0.0135 -0.0052  0.0036  0.0043  0.0078  0.0084 -0.0080
 -0.0052  0.0125 -0.0001 -0.0034 -0.0075 -0.0067  0.0058
  0.0036 -0.0001  0.0183 -0.0032 -0.0044 -0.0044  0.0037
  0.0043 -0.0034 -0.0032  0.1188  0.1799  0.1760 -0.1573
  0.0078 -0.0075 -0.0044  0.1799  0.3220  0.3051 -0.2765
  0.0084 -0.0067 -0.0044  0.1760  0.3051  0.3174 -0.2759
 -0.0080  0.0058  0.0037 -0.1573 -0.2765 -0.2759  0.2640
spin component  2
  0.0119 -0.0050  0.0034 -0.0004 -0.0001  0.0000 -0.0001
 -0.0050  0.0100  0.0004  0.0004  0.0002 -0.0002  0.0001
  0.0034  0.0004  0.0161 -0.0006 -0.0002  0.0002 -0.0003
 -0.0004  0.0004 -0.0006  0.0135  0.0023 -0.0020  0.0016
 -0.0001  0.0002 -0.0002  0.0023  0.0060 -0.0016  0.0018
  0.0000 -0.0002  0.0002 -0.0020 -0.0016  0.0107 -0.0002
 -0.0001  0.0001 -0.0003  0.0016  0.0018 -0.0002  0.0098
```

The traces are 1.0665 + 0.0780 = 1.1445.

Self-consistent, with LDAUU = -0.2 and LDAUJ = 0.2:

```
DAV:   9    -0.982371294714E+03    0.25379E-07   -0.14648E-06  3480   0.231E-02    0.274E-02
DAV:  10    -0.982371295341E+03   -0.62642E-06   -0.25569E-06  3480   0.380E-02
   1 F= -.98237130E+03 E0= -.98237130E+03  d E =-.187872E-31  mag=     8.0000

spin component  1
  0.0122 -0.0050  0.0033  0.0044  0.0080  0.0083 -0.0078
 -0.0050  0.0111  0.0000 -0.0035 -0.0071 -0.0069  0.0061
  0.0033  0.0000  0.0167 -0.0032 -0.0045 -0.0043  0.0037
  0.0044 -0.0035 -0.0032  0.1172  0.1802  0.1759 -0.1579
  0.0080 -0.0071 -0.0045  0.1802  0.3193  0.3053 -0.2765
  0.0083 -0.0069 -0.0043  0.1759  0.3053  0.3160 -0.2758
 -0.0078  0.0061  0.0037 -0.1579 -0.2765 -0.2758  0.2622
spin component  2
  0.0131 -0.0053  0.0037 -0.0004 -0.0001  0.0000 -0.0002
 -0.0053  0.0110  0.0004  0.0005  0.0002 -0.0002  0.0001
  0.0037  0.0004  0.0176 -0.0006 -0.0002  0.0002 -0.0003
 -0.0004  0.0005 -0.0006  0.0148  0.0024 -0.0022  0.0019
 -0.0001  0.0002 -0.0002  0.0024  0.0071 -0.0018  0.0019
  0.0000 -0.0002  0.0002 -0.0022 -0.0018  0.0118 -0.0002
 -0.0002  0.0001 -0.0003  0.0019  0.0019 -0.0002  0.0109
```

The traces are 1.0547 + 0.0863 = 1.1410.

For shifts of ±0.2 eV, χ₀ = (1.147 − 1.127) / 0.4 = 0.05000 and χ = (1.1505 − 1.1368) / 0.4 = 0.03425 electrons per eV. So U = 1/χ − 1/χ₀ = 29.20 − 20.00 = 9.20 eV, which the rounding of the printed numbers leaves uncertain by 0.52.

The energy falls by Nα + χα²/2, so the last cycles' energies give the same quantities by another road: χ₀ = (2 × (-982.5659486) − (-982.7954580) − (-982.3384348)) / 0.2² = 0.04989, and χ = (2 × (-982.5659485) − (-982.7952071) − (-982.3382767)) / 0.2² = 0.03967. From these U = 5.17 eV.

For shifts of ±0.1 eV, χ₀ = (1.141 − 1.131) / 0.2 = 0.05000 and χ = (1.1460 − 1.1389) / 0.2 = 0.03550 electrons per eV. So U = 1/χ − 1/χ₀ = 28.17 − 20.00 = 8.17 eV, which the rounding of the printed numbers leaves uncertain by 1.02.

The energy falls by Nα + χα²/2, so the last cycles' energies give the same quantities by another road: χ₀ = (2 × (-982.5659486) − (-982.6804315) − (-982.4519611)) / 0.1² = 0.04955, and χ = (2 × (-982.5659485) − (-982.6803717) − (-982.4519336)) / 0.1² = 0.04083. From these U = 4.31 eV.

For Hund's J the two spins are counted apart. With the density held they are half the sum and half the difference of the charge and the moment.

| Run | Lowering of ↑ (eV) | Of ↓ (eV) | ↑ electrons | ↓ electrons |
| --- | --- | --- | --- | --- |
| bare | 0.2 | 0.2 | 1.0640 | 0.0830 |
| bare | -0.2 | -0.2 | 1.0505 | 0.0765 |
| bare | 0.2 | -0.2 | 1.0635 | 0.0765 |
| bare | -0.2 | 0.2 | 1.0510 | 0.0830 |
| screened | 0.2 | 0.2 | 1.0656 | 0.0849 |
| screened | -0.2 | -0.2 | 1.0562 | 0.0806 |
| screened | 0.2 | -0.2 | 1.0665 | 0.0780 |
| screened | -0.2 | 0.2 | 1.0547 | 0.0863 |

Half the sum of the two kinds of shift's slopes is the answer to ↑ alone, and half their difference that to ↓ alone. With a row for each spin that answers and a column for each that is shifted, χ₀ = [[0.0325, 0.0013], [0.0000, 0.0163]] and χ = [[0.0265, -0.0030], [-0.0050, 0.0158]]. Moving the printed numbers at random by their rounding moves J by more than 0.3 eV, so these matrices give none.

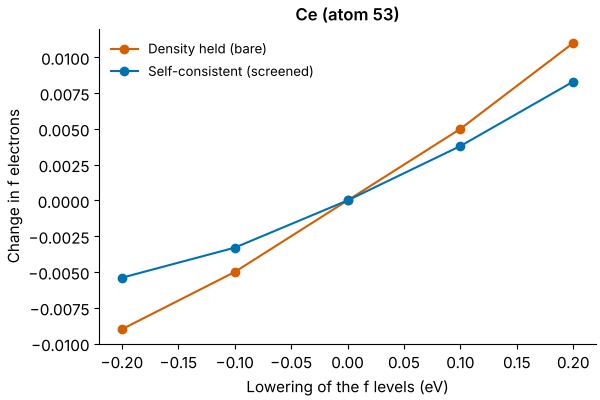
The electrons that one atom's shell gains as its levels are lowered, in the cell of 60 atoms. U is the inverse slope of the screened line less that of the bare one.

### Results of the linear response

Ce (atom 53) has U = 5.17 eV in the cell of 60 atoms, from the energies, since the counts have too few digits. Its errors are 4.03 eV from the difference between counts and energies, 0.86 eV from halving the shift (by the energies), or 4.12 eV in quadrature.

## The U that is adopted

All of this crystal's polymorphs share one U for each element, so that their results can be compared. It was fixed on polymorph S1, and is rounded to 0.1 eV. Ce takes the U of its linear response, since the gap doesn't fix this shell's own U, and by convention an f shell's response goes before the match of its moment.

| Element | U (eV) | Fixed by |
| --- | --- | --- |
| Ce | 5.2 | linear response |

## Wall times of this state's scan and responses

```
VASP, r²SCAN+U at U = 4 eV, begun from free atoms: 60 atoms, 2×1×1 k-mesh, 657 s with any restarts, on 60 CPU cores (AMD EPYC)
VASP, r²SCAN+U at U = 2 eV, begun from another U's orbitals: 60 atoms, 2×1×1 k-mesh, 783 s with any restarts, on 60 CPU cores (AMD EPYC)
VASP, r²SCAN+U at U = 0 eV, begun from free atoms: 60 atoms, 2×1×1 k-mesh, 7295 s with any restarts, on 60 CPU cores (AMD EPYC)
VASP, r²SCAN+U at U = 6 eV, begun from another U's orbitals: 60 atoms, 2×1×1 k-mesh, 215 s with any restarts, on 60 CPU cores (AMD EPYC)
VASP, r²SCAN's ground state, from free atoms: 60 atoms, 2×2×1 k-mesh, 7116 s with any restarts, on 60 CPU cores (AMD EPYC)
VASP, r²SCAN, with the density held, after a shift of 0 eV on atom 53: 60 atoms, 2×2×1 k-mesh, 117 s with any restarts, on 60 CPU cores (AMD EPYC)
VASP, r²SCAN, with the density held, after a shift of 0.2 eV on atom 53: 60 atoms, 2×2×1 k-mesh, 139 s with any restarts, on 60 CPU cores (AMD EPYC)
VASP, r²SCAN, with the density held, after a shift of -0.2 eV on atom 53: 60 atoms, 2×2×1 k-mesh, 134 s with any restarts, on 60 CPU cores (AMD EPYC)
VASP, r²SCAN, self-consistent, after a shift of 0.2 eV on atom 53: 60 atoms, 2×2×1 k-mesh, 227 s with any restarts, on 60 CPU cores (AMD EPYC)
VASP, r²SCAN, self-consistent, after a shift of -0.2 eV on atom 53: 60 atoms, 2×2×1 k-mesh, 213 s with any restarts, on 60 CPU cores (AMD EPYC)
VASP, r²SCAN, with the density held, after a shift of 0.1 eV on atom 53: 60 atoms, 2×2×1 k-mesh, 124 s with any restarts, on 60 CPU cores (AMD EPYC)
VASP, r²SCAN, with the density held, after a shift of -0.1 eV on atom 53: 60 atoms, 2×2×1 k-mesh, 130 s with any restarts, on 60 CPU cores (AMD EPYC)
VASP, r²SCAN, self-consistent, after a shift of 0.1 eV on atom 53: 60 atoms, 2×2×1 k-mesh, 211 s with any restarts, on 60 CPU cores (AMD EPYC)
VASP, r²SCAN, self-consistent, after a shift of -0.1 eV on atom 53: 60 atoms, 2×2×1 k-mesh, 205 s with any restarts, on 60 CPU cores (AMD EPYC)
VASP, r²SCAN, with the density held, after opposite shifts of 0.2 eV on atom 53: 60 atoms, 2×2×1 k-mesh, 126 s with any restarts, on 60 CPU cores (AMD EPYC)
VASP, r²SCAN, with the density held, after opposite shifts of -0.2 eV on atom 53: 60 atoms, 2×2×1 k-mesh, 137 s with any restarts, on 60 CPU cores (AMD EPYC)
VASP, r²SCAN, self-consistent, after opposite shifts of 0.2 eV on atom 53: 60 atoms, 2×2×1 k-mesh, 199 s with any restarts, on 60 CPU cores (AMD EPYC)
VASP, r²SCAN, self-consistent, after opposite shifts of -0.2 eV on atom 53: 60 atoms, 2×2×1 k-mesh, 196 s with any restarts, on 60 CPU cores (AMD EPYC)
VASP, HSE06, begun from r²SCAN+U's orbitals: 60 atoms, 2×1×1 k-mesh, 7130 s with any restarts, on 24 CPU cores (Intel(R) Xeon(R) Processor)
```

## Limits

The open shells' moments start parallel. That need not be the lowest spin order, so gaps in another order or on another k-mesh will differ. There is no spin–orbit coupling, and the atoms are held where r²SCAN+rVV10 put them. The runs leave out rVV10. A U belongs to the projectors on which it acts, here those of VASP's Ce_GW, and doesn't carry over to another code or another PAW file. An open f shell can have several metastable orbital fillings, which weren't searched, and its moment here is of spin alone. Only the atoms named were shifted. Any other kind of site may answer differently, which the errors leave out. A matched U is a fit to HSE06, and the linear response's is a curvature of r²SCAN's energy, so the two need not agree, and neither's error covers their difference. The response is from one cell only, whose size is untested, for Ce (atom 53). The response's U is taken from the energies, as the counts have too few digits, for Ce (atom 53). Ce's mean moment changes by under 0.02 μB over the scan, so it can't fix a U. The electrons didn't settle at U = 8 eV.
